# Permittivity and Born charges: AlAsXeO5, polymorph S16

The nominal charges in AlAsXeO5 are Al +3, As +5, Xe +2 and O -2.

## The electrons' response

A steady field polarises the electrons while the nuclei stay where they are. Density-functional perturbation theory gives that response, local fields included, here in HSE06 in our DFT code, starting from a mesh of 3×3×1 k-points. The cell is the one that was relaxed for the vibrations, in r²SCAN+rVV10, and the axes are its Cartesian ones. The gap in this run is 3.58 eV.

It printed the following, with the sites numbered from 0 in the order O1, O2, O3, O4, O5, O6, O7, O8, O9, O10, O11, O12, O13, O14, O15, O16, O17, O18, O19, O20, Al1, Al2, Al3, Al4, As1, As2, As3, As4, Xe1, Xe2, Xe3, Xe4.

```
  ε∞ (high-frequency dielectric tensor):
        2.195527    -0.000000     0.000000
       -0.000000     2.195527    -0.000000
        0.000000    -0.000000     2.178041
  Born effective charges Z* (e; rows j = field, columns β = displacement):
    site 0:
        -1.13593    0.00000    0.00000
         0.00000   -1.13593    0.00000
         0.00000    0.00000   -2.23400
    site 1:
        -0.03245    0.00000    0.00000
         0.00000   -0.03245    0.00000
         0.00000    0.00000    0.01806
    site 2:
        -1.13463    0.00000    0.00000
         0.00000   -1.13463    0.00000
         0.00000    0.00000   -2.23290
    site 3:
        -1.08493    0.00000   -0.00000
         0.00000   -2.63695    0.00325
         0.00000   -0.06572   -1.00696
    site 4:
        -2.24895    0.67205    0.00281
         0.67205   -1.47294   -0.00163
        -0.05691    0.03286   -1.00696
    site 5:
        -2.24895   -0.67205   -0.00281
        -0.67205   -1.47294   -0.00163
         0.05691    0.03286   -1.00696
    site 6:
        -1.08543    0.00000    0.00000
         0.00000   -2.63913   -0.00200
         0.00000   -0.07071   -1.00593
    site 7:
        -2.25070    0.67277   -0.00173
         0.67277   -1.47385    0.00100
        -0.06124    0.03536   -1.00593
    site 8:
        -2.25070   -0.67277    0.00173
        -0.67277   -1.47385    0.00100
         0.06124    0.03536   -1.00593
    site 9:
        -0.03245    0.00000    0.00000
         0.00000   -0.03245    0.00000
         0.00000    0.00000    0.01811
    site 10:
        -1.13577    0.00000    0.00000
         0.00000   -1.13577    0.00000
         0.00000    0.00000   -2.23299
    site 11:
        -0.03270    0.00000    0.00000
         0.00000   -0.03270    0.00000
         0.00000    0.00000    0.02091
    site 12:
        -1.13525    0.00000    0.00000
         0.00000   -1.13525    0.00000
         0.00000    0.00000   -2.23248
    site 13:
        -1.08859    0.00000    0.00000
         0.00000   -2.63781   -0.00070
         0.00000   -0.06839   -1.00523
    site 14:
        -2.25051    0.67083   -0.00061
         0.67083   -1.47589    0.00035
        -0.05923    0.03419   -1.00523
    site 15:
        -2.25051   -0.67083    0.00061
        -0.67083   -1.47589    0.00035
         0.05923    0.03419   -1.00523
    site 16:
        -1.08859    0.00000    0.00000
         0.00000   -2.63780   -0.00076
         0.00000   -0.06849   -1.00521
    site 17:
        -2.25050    0.67083   -0.00066
         0.67083   -1.47589    0.00038
        -0.05931    0.03424   -1.00521
    site 18:
        -2.25050   -0.67083    0.00066
        -0.67083   -1.47589    0.00038
         0.05931    0.03424   -1.00521
    site 19:
        -0.03269    0.00000    0.00000
         0.00000   -0.03269    0.00000
         0.00000    0.00000    0.02089
    site 20:
         3.11549    0.00000   -0.00000
         0.00000    3.11549    0.00000
        -0.00000    0.00000    2.33191
    site 21:
         3.12119   -0.00000   -0.00000
         0.00000    3.12119    0.00000
        -0.00000    0.00000    2.32287
    site 22:
         3.11857    0.00000   -0.00000
         0.00000    3.11857    0.00000
        -0.00000    0.00000    2.32455
    site 23:
         3.11847    0.00000   -0.00000
         0.00000    3.11847    0.00000
        -0.00000    0.00000    2.32488
    site 24:
         3.62127   -0.00000   -0.00000
        -0.00000    3.62127    0.00000
        -0.00000    0.00000    2.87452
    site 25:
         3.61090   -0.00000   -0.00000
        -0.00000    3.61090    0.00000
        -0.00000    0.00000    2.88592
    site 26:
         3.61974    0.00000   -0.00000
        -0.00000    3.61974    0.00000
        -0.00000    0.00000    2.87555
    site 27:
         3.61985   -0.00000   -0.00000
        -0.00000    3.61985    0.00000
        -0.00000    0.00000    2.87531
    site 28:
         0.00088    0.00000    0.00000
         0.00000    0.00088    0.00000
         0.00000    0.00000   -0.00250
    site 29:
         0.01790    0.00000    0.00000
         0.00000    0.01790    0.00000
         0.00000    0.00000    0.02753
    site 30:
         0.01804    0.00000    0.00000
         0.00000    0.01804    0.00000
         0.00000    0.00000    0.02756
    site 31:
         0.03841    0.00000    0.00000
         0.00000    0.03841    0.00000
         0.00000    0.00000    0.05629
  Z* charge neutrality: 3.277e-4 e pre-enforcement
```

The principal values of the electronic permittivity ε∞ are 2.178, 2.196 and 2.196, with a mean of 2.190. Their square roots, 1.476, 1.482 and 1.482, are the refractive indices well below the gap and above the vibrations.

The log of the vibrations tells of the spins.

With spin, this code has no perturbation theory for an electric field in r²SCAN, so that is in the hybrid HSE06, without a U, on the same structure and in the same spin order.

## Born charges

A Born charge Z*(αβ) is the dipole along α that appears for each Å that the atom moves along β, which is also the force along β in a field along α. The charges have to sum to zero over the cell. Our DFT code's raw ones missed that by 0.00033 e, which it took off itself. The printed tensors come to the following in e, for one atom of each site:

| Site | Atoms | Mean | Principal values of the symmetric part |
| --- | --- | --- | --- |
| O1 | 1 | -1.502 | -2.23 -1.14 -1.14 |
| O2 | 1 | -0.016 | -0.03 -0.03 0.02 |
| O3 | 1 | -1.501 | -2.23 -1.13 -1.13 |
| O4 | 3 | -1.576 | -2.64 -1.08 -1.01 |
| O7 | 3 | -1.577 | -2.64 -1.09 -1.01 |
| O10 | 1 | -0.016 | -0.03 -0.03 0.02 |
| O11 | 1 | -1.502 | -2.23 -1.14 -1.14 |
| O12 | 1 | -0.015 | -0.03 -0.03 0.02 |
| O13 | 1 | -1.501 | -2.23 -1.14 -1.14 |
| O14 | 3 | -1.577 | -2.64 -1.09 -1.00 |
| O17 | 3 | -1.577 | -2.64 -1.09 -1.00 |
| O20 | 1 | -0.015 | -0.03 -0.03 0.02 |
| Al1 | 1 | 2.854 | 2.33 3.12 3.12 |
| Al2 | 1 | 2.855 | 2.32 3.12 3.12 |
| Al3 | 1 | 2.854 | 2.32 3.12 3.12 |
| Al4 | 1 | 2.854 | 2.32 3.12 3.12 |
| As1 | 1 | 3.372 | 2.87 3.62 3.62 |
| As2 | 1 | 3.369 | 2.89 3.61 3.61 |
| As3 | 1 | 3.372 | 2.88 3.62 3.62 |
| As4 | 1 | 3.372 | 2.88 3.62 3.62 |
| Xe1 | 1 | 0.000 | 0.00 0.00 0.00 |
| Xe2 | 1 | 0.021 | 0.02 0.02 0.03 |
| Xe3 | 1 | 0.021 | 0.02 0.02 0.03 |
| Xe4 | 1 | 0.044 | 0.04 0.04 0.06 |

The mean Born charges are -1.25 on O (nominally -2), +2.85 on Al (nominally +3), +3.37 on As (nominally +5) and +0.02 on Xe (nominally +2). A Born charge differs from the ion's own charge because electrons shift along the bonds as their lengths change. The nominal charges are only those assumed for the formula, and needn't be the ions' own.

## The lattice's part

In a slow field the ions move too, along the modes that were calculated for the vibrations at Γ. A mode with the mass-weighted eigenvector e has the dipole p(α) = Σ Z*(αβ) e(β)/√m, summed over the atoms, and adds 4π(e²/4πε₀) p(α) p(β)/(V ω²) to the permittivity, where e²/4πε₀ = 14.400 eV Å.

For the mode that adds most, at 318 cm⁻¹ (E), |p|² is 2.50697 e²/amu, summed over its partners, ω² is 0.37162 eV/Å²/amu and V is 664.94 Å³. So it adds 4π × 14.400 × 2.50697/(664.94 × 0.37162) = 1.836 to the trace, or 0.612 to the mean. All the real modes that carry a dipole follow.

| cm⁻¹ | Symmetry | Dipole p (e/√amu) | Δε xx | yy | zz | yz | xz | xy | Mean |
| --- | --- | --- | --- | --- | --- | --- | --- | --- | --- |
| 14.3 | E | 0.0000 0.0000 0.0000; 0.0000 0.0000 0.0000 | 0.000 | 0.000 | 0.000 | 0.000 | 0.000 | 0.000 | 0.000 |
| 18.0 | A1 | 0.0000 0.0000 0.0000 | 0.000 | 0.000 | 0.000 | 0.000 | 0.000 | 0.000 | 0.000 |
| 18.2 | E | 0.0001 -0.0002 0.0000; 0.0002 0.0001 0.0000 | 0.000 | 0.000 | 0.000 | 0.000 | 0.000 | 0.000 | 0.000 |
| 23.2 | A1 | 0.0000 0.0000 -0.0008 | 0.000 | 0.000 | 0.000 | 0.000 | 0.000 | 0.000 | 0.000 |
| 29.9 | E | 0.0000 0.0000 0.0000; 0.0000 0.0000 0.0000 | 0.000 | 0.000 | 0.000 | 0.000 | 0.000 | 0.000 | 0.000 |
| 31.5 | E | 0.0000 0.0000 0.0000; 0.0000 0.0000 0.0000 | 0.000 | 0.000 | 0.000 | 0.000 | 0.000 | 0.000 | 0.000 |
| 36.2 | E | -0.0004 -0.0013 0.0000; -0.0013 0.0004 0.0000 | 0.000 | 0.000 | 0.000 | 0.000 | 0.000 | 0.000 | 0.000 |
| 39.3 | A1 | 0.0000 0.0000 0.0000 | 0.000 | 0.000 | 0.000 | 0.000 | 0.000 | 0.000 | 0.000 |
| 42.2 | A1 | 0.0000 0.0000 -0.0005 | 0.000 | 0.000 | 0.000 | 0.000 | 0.000 | 0.000 | 0.000 |
| 48.2 | A1 | 0.0000 0.0000 -0.0038 | 0.000 | 0.000 | 0.000 | 0.000 | 0.000 | 0.000 | 0.000 |
| 77.7 | A1 | 0.0000 0.0000 -0.0034 | 0.000 | 0.000 | 0.000 | 0.000 | 0.000 | 0.000 | 0.000 |
| 78.2 | A1 | 0.0000 0.0000 0.0038 | 0.000 | 0.000 | 0.000 | 0.000 | 0.000 | 0.000 | 0.000 |
| 83.9 | E | 0.0000 0.0000 0.0000; 0.0000 0.0000 0.0000 | 0.000 | 0.000 | 0.000 | 0.000 | 0.000 | 0.000 | 0.000 |
| 84.1 | E | -0.0005 -0.0005 0.0000; -0.0005 0.0005 0.0000 | 0.000 | 0.000 | 0.000 | 0.000 | 0.000 | 0.000 | 0.000 |
| 107.6 | E | -0.0038 -0.0016 0.0000; -0.0016 0.0038 0.0000 | 0.000 | 0.000 | 0.000 | 0.000 | 0.000 | 0.000 | 0.000 |
| 107.7 | E | -0.0867 0.0452 0.0000; 0.0452 0.0867 0.0000 | 0.061 | 0.061 | 0.000 | 0.000 | 0.000 | 0.000 | 0.041 |
| 111.1 | E | -0.0004 0.0012 0.0000; -0.0012 -0.0004 0.0000 | 0.000 | 0.000 | 0.000 | 0.000 | 0.000 | 0.000 | 0.000 |
| 111.1 | E | 0.0000 0.0000 0.0000; 0.0000 0.0000 0.0000 | 0.000 | 0.000 | 0.000 | 0.000 | 0.000 | 0.000 | 0.000 |
| 122.0 | E | 0.0001 -0.0005 0.0000; -0.0005 -0.0001 0.0000 | 0.000 | 0.000 | 0.000 | 0.000 | 0.000 | 0.000 | 0.000 |
| 122.2 | E | -0.0002 -0.0002 0.0000; 0.0002 -0.0002 0.0000 | 0.000 | 0.000 | 0.000 | 0.000 | 0.000 | 0.000 | 0.000 |
| 186.8 | E | -0.0811 -0.3286 0.0000; -0.3286 0.0811 0.0000 | 0.243 | 0.243 | 0.000 | 0.000 | 0.000 | 0.000 | 0.162 |
| 186.8 | E | 0.0034 0.0069 0.0000; 0.0069 -0.0034 0.0000 | 0.000 | 0.000 | 0.000 | 0.000 | 0.000 | 0.000 | 0.000 |
| 195.4 | A1 | 0.0000 0.0000 0.0013 | 0.000 | 0.000 | 0.000 | 0.000 | 0.000 | 0.000 | 0.000 |
| 195.9 | A1 | 0.0000 0.0000 0.0001 | 0.000 | 0.000 | 0.000 | 0.000 | 0.000 | 0.000 | 0.000 |
| 303.6 | E | -0.0365 0.0080 0.0000; 0.0080 0.0365 0.0000 | 0.001 | 0.001 | 0.000 | 0.000 | 0.000 | 0.000 | 0.001 |
| 303.6 | E | -0.0038 -0.0014 0.0000; 0.0014 -0.0038 0.0000 | 0.000 | 0.000 | 0.000 | 0.000 | 0.000 | 0.000 | 0.000 |
| 314.1 | E | 0.0110 0.0496 0.0000; -0.0496 0.0110 0.0000 | 0.002 | 0.002 | 0.000 | 0.000 | 0.000 | 0.000 | 0.001 |
| 314.4 | E | -0.0002 -0.0004 0.0000; -0.0004 0.0002 0.0000 | 0.000 | 0.000 | 0.000 | 0.000 | 0.000 | 0.000 | 0.000 |
| 317.9 | E | 0.2623 -1.0884 0.0000; 1.0884 0.2623 0.0000 | 0.918 | 0.918 | 0.000 | 0.000 | 0.000 | 0.000 | 0.612 |
| 318.1 | E | -0.0028 -0.0060 0.0000; 0.0060 -0.0028 0.0000 | 0.000 | 0.000 | 0.000 | 0.000 | 0.000 | 0.000 | 0.000 |
| 334.6 | A1 | 0.0000 0.0000 -0.0010 | 0.000 | 0.000 | 0.000 | 0.000 | 0.000 | 0.000 | 0.000 |
| 334.9 | A1 | 0.0000 0.0000 0.0000 | 0.000 | 0.000 | 0.000 | 0.000 | 0.000 | 0.000 | 0.000 |
| 362.1 | E | 0.0000 -0.0001 0.0000; -0.0001 0.0000 0.0000 | 0.000 | 0.000 | 0.000 | 0.000 | 0.000 | 0.000 | 0.000 |
| 362.1 | E | 0.0001 0.0000 0.0000; 0.0000 -0.0001 0.0000 | 0.000 | 0.000 | 0.000 | 0.000 | 0.000 | 0.000 | 0.000 |
| 449.9 | A1 | 0.0000 0.0000 0.1701 | 0.000 | 0.000 | 0.011 | 0.000 | 0.000 | 0.000 | 0.004 |
| 450.2 | A1 | 0.0000 0.0000 -0.0082 | 0.000 | 0.000 | 0.000 | 0.000 | 0.000 | 0.000 | 0.000 |
| 530.6 | A1 | 0.0000 0.0000 1.0638 | 0.000 | 0.000 | 0.297 | 0.000 | 0.000 | 0.000 | 0.099 |
| 561.4 | A1 | 0.0000 0.0000 0.0003 | 0.000 | 0.000 | 0.000 | 0.000 | 0.000 | 0.000 | 0.000 |
| 602.6 | E | 0.0554 -0.4138 0.0000; -0.4138 -0.0554 0.0000 | 0.036 | 0.036 | 0.000 | 0.000 | 0.000 | 0.000 | 0.024 |
| 603.0 | E | -0.0150 -0.0073 0.0000; -0.0073 0.0150 0.0000 | 0.000 | 0.000 | 0.000 | 0.000 | 0.000 | 0.000 | 0.000 |
| 603.1 | E | 0.2128 0.0959 0.0000; -0.0959 0.2128 0.0000 | 0.011 | 0.011 | 0.000 | 0.000 | 0.000 | 0.000 | 0.007 |
| 603.6 | E | 0.0011 -0.0013 0.0000; 0.0013 0.0011 0.0000 | 0.000 | 0.000 | 0.000 | 0.000 | 0.000 | 0.000 | 0.000 |
| 643.4 | A1 | 0.0000 0.0000 0.0016 | 0.000 | 0.000 | 0.000 | 0.000 | 0.000 | 0.000 | 0.000 |
| 643.5 | A1 | 0.0000 0.0000 0.0002 | 0.000 | 0.000 | 0.000 | 0.000 | 0.000 | 0.000 | 0.000 |
| 947.5 | E | -0.2708 -0.1143 0.0000; 0.1143 -0.2708 0.0000 | 0.007 | 0.007 | 0.000 | 0.000 | 0.000 | 0.000 | 0.005 |
| 947.5 | E | -0.5601 -0.9650 0.0000; -0.9650 0.5601 0.0000 | 0.103 | 0.103 | 0.000 | 0.000 | 0.000 | 0.000 | 0.068 |
| 947.6 | E | -0.8145 1.3191 0.0000; -1.3191 -0.8145 0.0000 | 0.198 | 0.198 | 0.000 | 0.000 | 0.000 | 0.000 | 0.132 |
| 947.7 | E | 0.3473 -0.2226 0.0000; -0.2226 -0.3473 0.0000 | 0.014 | 0.014 | 0.000 | 0.000 | 0.000 | 0.000 | 0.009 |
| 984.6 | A1 | 0.0000 0.0000 0.0008 | 0.000 | 0.000 | 0.000 | 0.000 | 0.000 | 0.000 | 0.000 |
| 984.6 | A1 | 0.0000 0.0000 -0.0001 | 0.000 | 0.000 | 0.000 | 0.000 | 0.000 | 0.000 | 0.000 |
| 1031.1 | A1 | 0.0000 0.0000 -0.0063 | 0.000 | 0.000 | 0.000 | 0.000 | 0.000 | 0.000 | 0.000 |
| 1031.1 | A1 | 0.0000 0.0000 0.0031 | 0.000 | 0.000 | 0.000 | 0.000 | 0.000 | 0.000 | 0.000 |
| 1032.5 | A1 | 0.0000 0.0000 0.3623 | 0.000 | 0.000 | 0.009 | 0.000 | 0.000 | 0.000 | 0.003 |
| 1033.8 | A1 | 0.0000 0.0000 0.0037 | 0.000 | 0.000 | 0.000 | 0.000 | 0.000 | 0.000 | 0.000 |
| 1085.4 | A1 | 0.0000 0.0000 -1.4005 | 0.000 | 0.000 | 0.123 | 0.000 | 0.000 | 0.000 | 0.041 |
| 1116.0 | A1 | 0.0000 0.0000 0.0001 | 0.000 | 0.000 | 0.000 | 0.000 | 0.000 | 0.000 | 0.000 |
| 1589.7 | A1 | 0.0000 0.0000 0.0005 | 0.000 | 0.000 | 0.000 | 0.000 | 0.000 | 0.000 | 0.000 |
| 1589.8 | A1 | 0.0000 0.0000 0.0006 | 0.000 | 0.000 | 0.000 | 0.000 | 0.000 | 0.000 | 0.000 |

With ε∞, the static permittivity is:

```
3.789  0.000  0.000
0.000  3.789  0.000
0.000  0.000  2.619
```

Its principal values are 2.62, 3.79 and 3.79, with a mean of 3.40, of which the lattice gives 36%. It is the value at fixed cell shape, harmonic and at 0 K.

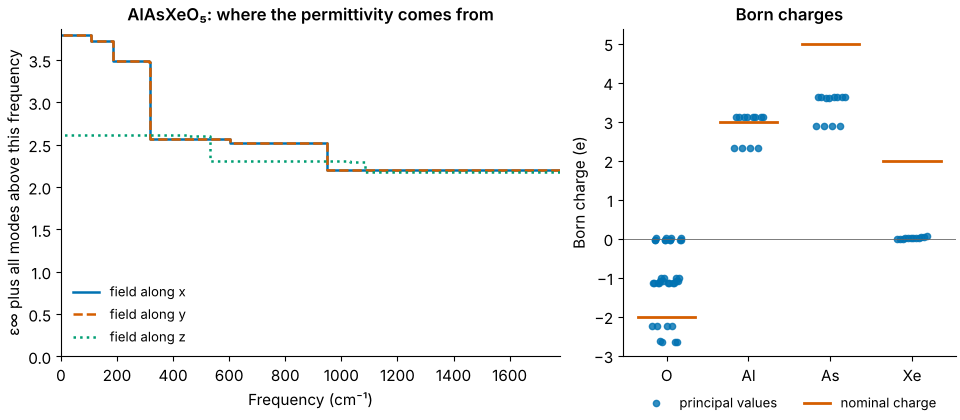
Left: the diagonal entries of the permittivity of polymorph S16 of AlAsXeO5, as ε∞ plus what each real polar mode adds, summed from the highest mode down, so that they reach the static values at zero frequency. Right: the three principal values of the Born charge of each site, by element.

## Longitudinal modes

A long longitudinal wave of polarisation carries its own field, which stiffens it. For a wave along the unit vector q, the dynamical matrix gains 4π(e²/4πε₀) (q·p)(q·p)′/(V q·ε∞·q) between any two polar modes. The table has the polar modes' frequencies in cm⁻¹, in order, without that field and for waves along each axis. A row needn't be one mode throughout, since the field mixes them.

| No field | q along x | q along y | q along z |
| --- | --- | --- | --- |
| 14.3 | 14.3 | 14.3 | 14.3 |
| 14.3 | 14.3 | 14.3 | 14.3 |
| 18.0 | 18.0 | 18.0 | 18.0 |
| 18.2 | 18.2 | 18.2 | 18.2 |
| 18.2 | 18.2 | 18.2 | 18.2 |
| 23.2 | 23.2 | 23.2 | 23.2 |
| 29.9 | 29.9 | 29.9 | 29.9 |
| 29.9 | 29.9 | 29.9 | 29.9 |
| 31.5 | 31.5 | 31.5 | 31.5 |
| 31.5 | 31.5 | 31.5 | 31.5 |
| 36.2 | 36.2 | 36.2 | 36.2 |
| 36.2 | 36.2 | 36.2 | 36.2 |
| 39.3 | 39.3 | 39.3 | 39.3 |
| 42.2 | 42.2 | 42.2 | 42.2 |
| 48.2 | 48.2 | 48.2 | 48.2 |
| 77.7 | 77.7 | 77.7 | 77.7 |
| 78.2 | 78.2 | 78.2 | 78.2 |
| 83.9 | 83.9 | 83.9 | 83.9 |
| 83.9 | 83.9 | 83.9 | 83.9 |
| 84.1 | 84.1 | 84.1 | 84.1 |
| 84.1 | 84.1 | 84.1 | 84.1 |
| 107.6 | 107.6 | 107.6 | 107.6 |
| 107.6 | 107.6 | 107.6 | 107.6 |
| 107.7 | 107.7 | 107.7 | 107.7 |
| 107.7 | 108.5 | 108.5 | 107.7 |
| 111.1 | 111.1 | 111.1 | 111.1 |
| 111.1 | 111.1 | 111.1 | 111.1 |
| 111.1 | 111.1 | 111.1 | 111.1 |
| 111.1 | 111.1 | 111.1 | 111.1 |
| 122.0 | 122.0 | 122.0 | 122.0 |
| 122.0 | 122.0 | 122.0 | 122.0 |
| 122.2 | 122.2 | 122.2 | 122.2 |
| 122.2 | 122.2 | 122.2 | 122.2 |
| 186.8 | 186.8 | 186.8 | 186.8 |
| 186.8 | 186.8 | 186.8 | 186.8 |
| 186.8 | 186.8 | 186.8 | 186.8 |
| 186.8 | 192.3 | 192.3 | 186.8 |
| 195.4 | 195.4 | 195.4 | 195.4 |
| 195.9 | 195.9 | 195.9 | 195.9 |
| 303.6 | 303.6 | 303.6 | 303.6 |
| 303.6 | 303.6 | 303.6 | 303.6 |
| 303.6 | 303.6 | 303.6 | 303.6 |
| 303.6 | 303.6 | 303.6 | 303.6 |
| 314.1 | 314.1 | 314.1 | 314.1 |
| 314.1 | 314.1 | 314.1 | 314.1 |
| 314.4 | 314.4 | 314.4 | 314.4 |
| 314.4 | 314.4 | 314.4 | 314.4 |
| 317.9 | 317.9 | 317.9 | 317.9 |
| 317.9 | 318.1 | 318.1 | 317.9 |
| 318.1 | 318.1 | 318.1 | 318.1 |
| 318.1 | 334.6 | 334.6 | 318.1 |
| 334.6 | 334.9 | 334.9 | 334.6 |
| 334.9 | 362.1 | 362.1 | 334.9 |
| 362.1 | 362.1 | 362.1 | 362.1 |
| 362.1 | 362.1 | 362.1 | 362.1 |
| 362.1 | 362.1 | 362.1 | 362.1 |
| 362.1 | 370.6 | 370.6 | 362.1 |
| 449.9 | 449.9 | 449.9 | 450.2 |
| 450.2 | 450.2 | 450.2 | 450.6 |
| 530.6 | 530.6 | 530.6 | 561.4 |
| 561.4 | 561.4 | 561.4 | 563.3 |
| 602.6 | 602.6 | 602.6 | 602.6 |
| 602.6 | 603.0 | 603.0 | 602.6 |
| 603.0 | 603.0 | 603.0 | 603.0 |
| 603.0 | 603.0 | 603.0 | 603.0 |
| 603.1 | 603.1 | 603.1 | 603.1 |
| 603.1 | 603.6 | 603.6 | 603.1 |
| 603.6 | 603.6 | 603.6 | 603.6 |
| 603.6 | 608.6 | 608.6 | 603.6 |
| 643.4 | 643.4 | 643.4 | 643.4 |
| 643.5 | 643.5 | 643.5 | 643.5 |
| 947.5 | 947.5 | 947.5 | 947.5 |
| 947.5 | 947.5 | 947.5 | 947.5 |
| 947.5 | 947.5 | 947.5 | 947.5 |
| 947.5 | 947.6 | 947.6 | 947.5 |
| 947.6 | 947.6 | 947.6 | 947.6 |
| 947.6 | 947.7 | 947.7 | 947.6 |
| 947.7 | 947.7 | 947.7 | 947.7 |
| 947.7 | 984.6 | 984.6 | 947.7 |
| 984.6 | 984.6 | 984.6 | 984.6 |
| 984.6 | 1018.8 | 1018.8 | 984.6 |
| 1031.1 | 1031.1 | 1031.1 | 1031.1 |
| 1031.1 | 1031.1 | 1031.1 | 1031.1 |
| 1032.5 | 1032.5 | 1032.5 | 1033.8 |
| 1033.8 | 1033.8 | 1033.8 | 1033.9 |
| 1085.4 | 1085.4 | 1085.4 | 1116.0 |
| 1116.0 | 1116.0 | 1116.0 | 1117.8 |
| 1589.7 | 1589.7 | 1589.7 | 1589.7 |
| 1589.8 | 1589.8 | 1589.8 | 1589.8 |

The Lyddane–Sachs–Teller relation checks the bookkeeping: the product of the squared frequencies with the field, over that without it, has to equal ε(0)/ε∞ along q. Along x the product is 1.726, and 3.789/2.196 = 1.726. Along y the product is 1.726, and 3.789/2.196 = 1.726. Along z the product is 1.203, and 2.619/2.178 = 1.203.

Over all directions the highest polar vibration reaches 1590 cm⁻¹, against 1590 without the field.

## Error bars

The response was calculated again on the same structure on a mesh of 4×4×1, to see how much rests on the k-points. That run printed:

```
  ε∞ (high-frequency dielectric tensor):
        2.197889    -0.000000     0.000000
       -0.000000     2.197889    -0.000000
        0.000000    -0.000000     2.177958
  Born effective charges Z* (e; rows j = field, columns β = displacement):
    site 0:
        -1.13593    0.00000    0.00000
         0.00000   -1.13593    0.00000
         0.00000    0.00000   -2.23391
    site 1:
        -0.03244    0.00000    0.00000
         0.00000   -0.03244    0.00000
         0.00000    0.00000    0.01810
    site 2:
        -1.13462    0.00000    0.00000
         0.00000   -1.13462    0.00000
         0.00000    0.00000   -2.23281
    site 3:
        -1.08481    0.00000   -0.00000
         0.00000   -2.63716    0.00311
         0.00000   -0.06568   -1.00704
    site 4:
        -2.24907    0.67219    0.00269
         0.67219   -1.47290   -0.00155
        -0.05688    0.03284   -1.00704
    site 5:
        -2.24907   -0.67219   -0.00269
        -0.67219   -1.47290   -0.00155
         0.05688    0.03284   -1.00704
    site 6:
        -1.08531    0.00000    0.00000
         0.00000   -2.63934   -0.00215
         0.00000   -0.07067   -1.00601
    site 7:
        -2.25084    0.67292   -0.00186
         0.67292   -1.47382    0.00108
        -0.06120    0.03534   -1.00601
    site 8:
        -2.25084   -0.67292    0.00186
        -0.67292   -1.47382    0.00108
         0.06120    0.03534   -1.00601
    site 9:
        -0.03243    0.00000    0.00000
         0.00000   -0.03243    0.00000
         0.00000    0.00000    0.01815
    site 10:
        -1.13576    0.00000    0.00000
         0.00000   -1.13576    0.00000
         0.00000    0.00000   -2.23292
    site 11:
        -0.03269    0.00000    0.00000
         0.00000   -0.03269    0.00000
         0.00000    0.00000    0.02088
    site 12:
        -1.13524    0.00000    0.00000
         0.00000   -1.13524    0.00000
         0.00000    0.00000   -2.23241
    site 13:
        -1.08847    0.00000    0.00000
         0.00000   -2.63802   -0.00084
         0.00000   -0.06834   -1.00531
    site 14:
        -2.25064    0.67098   -0.00073
         0.67098   -1.47586    0.00042
        -0.05919    0.03417   -1.00531
    site 15:
        -2.25064   -0.67098    0.00073
        -0.67098   -1.47586    0.00042
         0.05919    0.03417   -1.00531
    site 16:
        -1.08846    0.00000    0.00000
         0.00000   -2.63802   -0.00091
         0.00000   -0.06844   -1.00529
    site 17:
        -2.25063    0.67098   -0.00079
         0.67098   -1.47585    0.00045
        -0.05927    0.03422   -1.00529
    site 18:
        -2.25063   -0.67098    0.00079
        -0.67098   -1.47585    0.00045
         0.05927    0.03422   -1.00529
    site 19:
        -0.03268    0.00000    0.00000
         0.00000   -0.03268    0.00000
         0.00000    0.00000    0.02085
    site 20:
         3.11556    0.00000   -0.00000
         0.00000    3.11556    0.00000
        -0.00000    0.00000    2.33189
    site 21:
         3.12127    0.00000   -0.00000
        -0.00000    3.12127    0.00000
        -0.00000    0.00000    2.32285
    site 22:
         3.11864    0.00000   -0.00000
         0.00000    3.11864    0.00000
        -0.00000    0.00000    2.32454
    site 23:
         3.11854    0.00000   -0.00000
         0.00000    3.11854    0.00000
        -0.00000    0.00000    2.32488
    site 24:
         3.62132    0.00000   -0.00000
        -0.00000    3.62132    0.00000
        -0.00000    0.00000    2.87465
    site 25:
         3.61092   -0.00000   -0.00000
        -0.00000    3.61092    0.00000
        -0.00000    0.00000    2.88605
    site 26:
         3.61978    0.00000   -0.00000
        -0.00000    3.61978    0.00000
        -0.00000    0.00000    2.87571
    site 27:
         3.61989    0.00000   -0.00000
        -0.00000    3.61989    0.00000
        -0.00000    0.00000    2.87546
    site 28:
         0.00087    0.00000    0.00000
         0.00000    0.00087    0.00000
         0.00000    0.00000   -0.00251
    site 29:
         0.01791    0.00000    0.00000
         0.00000    0.01791    0.00000
         0.00000    0.00000    0.02756
    site 30:
         0.01805    0.00000    0.00000
         0.00000    0.01805    0.00000
         0.00000    0.00000    0.02759
    site 31:
         0.03843    0.00000    0.00000
         0.00000    0.03843    0.00000
         0.00000    0.00000    0.05636
  Z* charge neutrality: 3.198e-4 e pre-enforcement
```

Its mean ε∞ is 2.1912, and its Born charges differ from the first run's by at most 0.001 e.

The mean of ε∞ is 2.19 ± 0.01. Worked out again, it changes by 0.002 with the field's response from the other k-mesh.

The mean static permittivity is 3.40 ± 0.01. Worked out again, it changes by 0.006 with every frequency raised by 0.20%, as the tests moved the first frozen mode, with its noise added in quadrature; by 0.002 with the field's response from the other k-mesh. In quadrature those give 0.006.

The error bars are numerical, and rounded up. They leave out the functional's own error, which is usually the larger, and all effects of temperature.

```
Our DFT code, HSE06 with spin, ε∞ and the Born charges: 32 atoms (P3m1 at rest), 3×3×1 k-points, 500 eV, 40 s on one NVIDIA GB200 GPU
Our DFT code, HSE06 with spin, ε∞ and the Born charges on the finer mesh: 32 atoms (P3m1 at rest), 4×4×1 k-points, 500 eV, 62 s on one NVIDIA GB200 GPU
```

## Limits

The static value is harmonic, at 0 K and fixed cell shape, and leaves out any conduction by ions or electrons.
